# The melt: density, structure, diffusion and viscosity: Co12PbO19, polymorph S1

The nominal charges in Co12PbO19 are Co +3, Pb +2 and O -2.

Classical molecular dynamics of the melt in a learned interatomic potential, with diffusion from mean squared displacements and viscosity from the Green–Kubo relation. A melt has no memory of a polymorph, so this holds for the composition. The box holds 384 atoms for 82 ps, so the melt cannot part into two liquids or lose a gas as a real one might, and diffusion in so small a box is somewhat too slow. The nuclei are classical, and the potential has no explicit electrons.

A box of 384 atoms was melted at 2360 K and drawn out into a cube. Copies were run at 1.05, 1.2 and 1.35 times 1760 K, from which a slab of polymorph S1 showed signs of melting beside its melt in the runs on the crystal. The melting point may lie well below that. Each settled for 12 ps and was measured for 20 ps at zero pressure, and then ran for 50 ps at its mean volume with a weak thermostat. The time step was 2 fs.

A run is left out if it swelled to over 2.5 times the volume of the crystal at rest, as when something boils off, or if its volume drifted steadily by over 6% from the first three tenths of the measured stretch to the last three. So is any run hotter than one that swelled.

| T (K) | Volume over the crystal's | Drift (%) | Kept |
| --- | --- | --- | --- |
| 1850 | 1.44 ± 0.02 | -2.3 | yes |
| 2110 | 1.50 ± 0.02 | -2.2 | yes |
| 2380 | 1.56 ± 0.02 | -1.1 | yes |

## Density and heat capacity

The enthalpy is measured from the crystal at rest, whose volume is 9.37 Å³ per atom. Errors are from five blocks, and are doubled, since a melt's blocks are correlated. The density is 1.66054 × 38.074/V, where 38.074 is the mean atomic mass.

| T set (K) | T found (K) | Enthalpy (meV/atom) | V (Å³/atom) | Density (g/cm³) |
| --- | --- | --- | --- | --- |
| 1850 | 1835 | 890.4 ± 10.6 | 13.49 ± 0.15 | 4.688 ± 0.051 |
| 2110 | 2100 | 1000.1 ± 18.4 | 14.07 ± 0.22 | 4.494 ± 0.070 |
| 2380 | 2406 | 1117.1 ± 8.8 | 14.63 ± 0.15 | 4.321 ± 0.044 |

A melt that is still settling, or boiling, shows a drift. These are successive tenths of each measured stretch, as the enthalpy and V.

| Tenth | 1850 K | 2110 K | 2380 K |
| --- | --- | --- | --- |
| 1 | 895.2, 13.82 | 1029.0, 14.30 | 1122.3, 14.58 |
| 2 | 900.7, 13.58 | 1022.1, 14.54 | 1135.3, 14.46 |
| 3 | 881.9, 13.69 | 1025.9, 14.13 | 1150.9, 14.79 |
| 4 | 884.5, 13.48 | 999.6, 14.07 | 1102.2, 14.64 |
| 5 | 887.0, 13.40 | 977.0, 13.85 | 1102.8, 14.95 |
| 6 | 883.3, 13.59 | 967.9, 13.60 | 1118.1, 14.80 |
| 7 | 879.0, 13.18 | 989.6, 14.18 | 1106.9, 14.76 |
| 8 | 878.3, 13.39 | 989.3, 13.96 | 1115.8, 14.45 |
| 9 | 900.3, 13.29 | 991.0, 14.14 | 1116.3, 14.65 |
| 10 | 914.2, 13.43 | 1009.9, 13.90 | 1100.0, 14.26 |

A straight line's slope is Σ (T − T̄) y / Σ (T − T̄)², with the temperatures found, and its error is from the points' errors or their scatter, whichever is larger. With y = ln V the expansion is 23.28/163301 = 143 ± 26 × 10⁻⁶/K, and with y the enthalpy the heat capacity is 64758/163301 = 0.3966 meV/K per atom, or 4.60 ± 0.28 k.

## Structure

g(r) is the density of one element's atoms at a distance r from another's, over their mean density. It was gathered in steps of 0.05 Å, and is printed in steps of 0.1 Å from the first that isn't empty.

At 1850 K:

| r (Å) | O–O | O–Co | O–Pb | Co–Co | Co–Pb | Pb–Pb |
| --- | --- | --- | --- | --- | --- | --- |
| 1.15 | 0.25 | 0 | 0 | 0 | 0 | 0 |
| 1.25 | 0.37 | 0 | 0 | 0 | 0 | 0 |
| 1.35 | 0.10 | 0 | 0 | 0 | 0 | 0 |
| 1.45 | 0.05 | 0 | 0 | 0 | 0 | 0 |
| 1.55 | 0.03 | 0.10 | 0 | 0 | 0 | 0 |
| 1.65 | 0.01 | 1.27 | 0 | 0 | 0 | 0 |
| 1.75 | 0 | 3.65 | 0 | 0 | 0 | 0 |
| 1.85 | 0 | 4.77 | 0.01 | 0 | 0 | 0 |
| 1.95 | 0.01 | 4.08 | 0.22 | 0 | 0 | 0 |
| 2.05 | 0.02 | 2.78 | 0.94 | 0 | 0 | 0 |
| 2.15 | 0.07 | 1.67 | 1.62 | 0.01 | 0 | 0 |
| 2.25 | 0.20 | 1.03 | 2.10 | 0.05 | 0 | 0 |
| 2.35 | 0.46 | 0.63 | 2.00 | 0.14 | 0 | 0 |
| 2.45 | 0.87 | 0.49 | 1.70 | 0.30 | 0.02 | 0 |
| 2.55 | 1.27 | 0.38 | 1.55 | 0.61 | 0.03 | 0 |
| 2.65 | 1.60 | 0.37 | 1.24 | 0.91 | 0.08 | 0 |
| 2.75 | 1.81 | 0.38 | 1.08 | 1.27 | 0.17 | 0.06 |
| 2.85 | 1.90 | 0.38 | 0.99 | 1.58 | 0.30 | 0.06 |
| 2.95 | 1.82 | 0.44 | 0.87 | 1.83 | 0.55 | 0.05 |
| 3.05 | 1.75 | 0.48 | 0.86 | 1.97 | 0.90 | 0.30 |
| 3.15 | 1.61 | 0.55 | 0.80 | 2.04 | 1.29 | 0.14 |
| 3.25 | 1.47 | 0.63 | 0.76 | 2.09 | 1.50 | 0.39 |
| 3.35 | 1.32 | 0.70 | 0.80 | 1.95 | 1.79 | 0.49 |
| 3.45 | 1.19 | 0.78 | 0.84 | 1.80 | 1.85 | 1.00 |
| 3.55 | 1.06 | 0.87 | 0.80 | 1.57 | 1.81 | 0.91 |
| 3.65 | 0.96 | 0.96 | 0.74 | 1.35 | 1.73 | 1.34 |
| 3.75 | 0.85 | 1.03 | 0.81 | 1.11 | 1.71 | 1.14 |
| 3.85 | 0.76 | 1.08 | 0.76 | 0.93 | 1.54 | 1.30 |
| 3.95 | 0.71 | 1.18 | 0.86 | 0.78 | 1.48 | 1.38 |
| 4.05 | 0.69 | 1.22 | 0.91 | 0.72 | 1.27 | 1.40 |
| 4.15 | 0.67 | 1.30 | 0.94 | 0.67 | 1.13 | 1.49 |
| 4.25 | 0.68 | 1.34 | 0.98 | 0.64 | 0.97 | 0.91 |
| 4.35 | 0.70 | 1.35 | 1.01 | 0.64 | 0.90 | 1.23 |
| 4.45 | 0.73 | 1.34 | 1.10 | 0.67 | 0.82 | 1.32 |
| 4.55 | 0.77 | 1.31 | 1.13 | 0.69 | 0.72 | 0.80 |
| 4.65 | 0.84 | 1.25 | 1.18 | 0.73 | 0.74 | 0.87 |
| 4.75 | 0.91 | 1.17 | 1.22 | 0.78 | 0.72 | 1.12 |
| 4.85 | 0.98 | 1.11 | 1.22 | 0.83 | 0.69 | 0.80 |
| 4.95 | 1.03 | 1.03 | 1.19 | 0.89 | 0.73 | 0.71 |
| 5.05 | 1.08 | 0.97 | 1.19 | 0.95 | 0.74 | 0.82 |
| 5.15 | 1.14 | 0.90 | 1.14 | 1.01 | 0.77 | 0.66 |
| 5.25 | 1.18 | 0.86 | 1.13 | 1.07 | 0.79 | 0.63 |
| 5.35 | 1.18 | 0.83 | 1.07 | 1.13 | 0.81 | 0.66 |
| 5.45 | 1.20 | 0.81 | 0.99 | 1.17 | 0.82 | 0.63 |
| 5.55 | 1.19 | 0.80 | 0.96 | 1.20 | 0.89 | 0.88 |
| 5.65 | 1.17 | 0.81 | 0.93 | 1.22 | 0.92 | 0.86 |
| 5.75 | 1.14 | 0.83 | 0.94 | 1.21 | 1.03 | 0.87 |
| 5.85 | 1.10 | 0.86 | 0.89 | 1.19 | 1.02 | 0.88 |
| 5.95 | 1.08 | 0.89 | 0.87 | 1.17 | 1.11 | 0.71 |

At 2110 K:

| r (Å) | O–O | O–Co | O–Pb | Co–Co | Co–Pb | Pb–Pb |
| --- | --- | --- | --- | --- | --- | --- |
| 1.15 | 0.30 | 0 | 0 | 0 | 0 | 0 |
| 1.25 | 0.50 | 0 | 0 | 0 | 0 | 0 |
| 1.35 | 0.12 | 0 | 0 | 0 | 0 | 0 |
| 1.45 | 0.08 | 0 | 0 | 0 | 0 | 0 |
| 1.55 | 0.04 | 0.18 | 0 | 0 | 0 | 0 |
| 1.65 | 0.02 | 1.44 | 0 | 0 | 0 | 0 |
| 1.75 | 0.01 | 3.65 | 0 | 0 | 0 | 0 |
| 1.85 | 0 | 4.73 | 0.04 | 0 | 0 | 0 |
| 1.95 | 0.01 | 3.93 | 0.31 | 0 | 0 | 0 |
| 2.05 | 0.03 | 2.73 | 0.95 | 0 | 0 | 0 |
| 2.15 | 0.10 | 1.75 | 1.61 | 0.01 | 0 | 0 |
| 2.25 | 0.25 | 1.03 | 1.98 | 0.06 | 0 | 0 |
| 2.35 | 0.46 | 0.70 | 1.88 | 0.19 | 0 | 0 |
| 2.45 | 0.83 | 0.53 | 1.71 | 0.38 | 0.01 | 0 |
| 2.55 | 1.19 | 0.42 | 1.55 | 0.69 | 0.05 | 0 |
| 2.65 | 1.49 | 0.40 | 1.34 | 1.04 | 0.09 | 0 |
| 2.75 | 1.73 | 0.40 | 1.09 | 1.36 | 0.23 | 0 |
| 2.85 | 1.78 | 0.41 | 0.96 | 1.62 | 0.38 | 0 |
| 2.95 | 1.75 | 0.45 | 0.90 | 1.82 | 0.69 | 0 |
| 3.05 | 1.71 | 0.51 | 0.81 | 1.91 | 0.92 | 0.15 |
| 3.15 | 1.58 | 0.56 | 0.83 | 1.97 | 1.34 | 0.10 |
| 3.25 | 1.49 | 0.63 | 0.83 | 1.96 | 1.49 | 0.23 |
| 3.35 | 1.36 | 0.71 | 0.81 | 1.91 | 1.67 | 0.77 |
| 3.45 | 1.23 | 0.77 | 0.78 | 1.76 | 1.74 | 0.84 |
| 3.55 | 1.12 | 0.86 | 0.73 | 1.54 | 1.75 | 0.99 |
| 3.65 | 0.98 | 0.92 | 0.75 | 1.37 | 1.78 | 0.82 |
| 3.75 | 0.89 | 1.01 | 0.85 | 1.10 | 1.64 | 0.99 |
| 3.85 | 0.82 | 1.08 | 0.83 | 0.95 | 1.69 | 1.10 |
| 3.95 | 0.75 | 1.16 | 0.88 | 0.80 | 1.48 | 0.89 |
| 4.05 | 0.72 | 1.21 | 0.95 | 0.74 | 1.33 | 0.84 |
| 4.15 | 0.71 | 1.27 | 0.93 | 0.72 | 1.18 | 0.94 |
| 4.25 | 0.70 | 1.31 | 0.99 | 0.67 | 1.12 | 0.71 |
| 4.35 | 0.71 | 1.34 | 1.06 | 0.69 | 0.95 | 0.86 |
| 4.45 | 0.76 | 1.33 | 1.08 | 0.69 | 0.89 | 0.90 |
| 4.55 | 0.78 | 1.29 | 1.16 | 0.73 | 0.85 | 0.81 |
| 4.65 | 0.85 | 1.25 | 1.16 | 0.77 | 0.74 | 0.79 |
| 4.75 | 0.89 | 1.18 | 1.19 | 0.80 | 0.78 | 0.95 |
| 4.85 | 0.94 | 1.12 | 1.24 | 0.85 | 0.74 | 0.77 |
| 4.95 | 1.01 | 1.06 | 1.23 | 0.88 | 0.80 | 0.80 |
| 5.05 | 1.07 | 0.97 | 1.20 | 0.96 | 0.77 | 0.60 |
| 5.15 | 1.09 | 0.94 | 1.17 | 1.00 | 0.82 | 0.54 |
| 5.25 | 1.13 | 0.88 | 1.10 | 1.08 | 0.85 | 0.80 |
| 5.35 | 1.16 | 0.85 | 1.07 | 1.11 | 0.88 | 0.67 |
| 5.45 | 1.15 | 0.83 | 1.00 | 1.13 | 0.89 | 0.56 |
| 5.55 | 1.17 | 0.81 | 1.00 | 1.18 | 0.93 | 0.84 |
| 5.65 | 1.15 | 0.83 | 0.97 | 1.18 | 0.98 | 0.70 |
| 5.75 | 1.14 | 0.84 | 0.95 | 1.18 | 1.01 | 0.85 |
| 5.85 | 1.11 | 0.86 | 0.90 | 1.19 | 1.08 | 0.81 |
| 5.95 | 1.09 | 0.89 | 0.91 | 1.17 | 1.09 | 0.82 |

At 2380 K:

| r (Å) | O–O | O–Co | O–Pb | Co–Co | Co–Pb | Pb–Pb |
| --- | --- | --- | --- | --- | --- | --- |
| 1.15 | 0.28 | 0 | 0 | 0 | 0 | 0 |
| 1.25 | 0.45 | 0 | 0 | 0 | 0 | 0 |
| 1.35 | 0.19 | 0 | 0 | 0 | 0 | 0 |
| 1.45 | 0.12 | 0.01 | 0 | 0 | 0 | 0 |
| 1.55 | 0.07 | 0.28 | 0 | 0 | 0 | 0 |
| 1.65 | 0.03 | 1.70 | 0 | 0 | 0 | 0 |
| 1.75 | 0.02 | 3.76 | 0 | 0 | 0 | 0 |
| 1.85 | 0.01 | 4.44 | 0.05 | 0 | 0 | 0 |
| 1.95 | 0.02 | 3.76 | 0.31 | 0 | 0 | 0 |
| 2.05 | 0.05 | 2.64 | 1.09 | 0 | 0 | 0 |
| 2.15 | 0.11 | 1.71 | 1.58 | 0.03 | 0 | 0 |
| 2.25 | 0.27 | 1.12 | 1.97 | 0.11 | 0 | 0 |
| 2.35 | 0.52 | 0.78 | 1.89 | 0.26 | 0 | 0 |
| 2.45 | 0.86 | 0.57 | 1.66 | 0.48 | 0.03 | 0 |
| 2.55 | 1.19 | 0.50 | 1.36 | 0.74 | 0.05 | 0 |
| 2.65 | 1.43 | 0.44 | 1.28 | 1.06 | 0.14 | 0 |
| 2.75 | 1.59 | 0.42 | 1.10 | 1.29 | 0.28 | 0.06 |
| 2.85 | 1.69 | 0.45 | 0.99 | 1.58 | 0.45 | 0 |
| 2.95 | 1.71 | 0.48 | 0.97 | 1.76 | 0.67 | 0.06 |
| 3.05 | 1.63 | 0.53 | 0.86 | 1.78 | 1.01 | 0 |
| 3.15 | 1.57 | 0.59 | 0.78 | 1.86 | 1.19 | 0.50 |
| 3.25 | 1.46 | 0.65 | 0.77 | 1.86 | 1.30 | 0.56 |
| 3.35 | 1.35 | 0.71 | 0.73 | 1.78 | 1.48 | 0.80 |
| 3.45 | 1.24 | 0.76 | 0.82 | 1.66 | 1.62 | 1.21 |
| 3.55 | 1.14 | 0.85 | 0.80 | 1.49 | 1.59 | 1.34 |
| 3.65 | 1.04 | 0.91 | 0.77 | 1.34 | 1.58 | 1.46 |
| 3.75 | 0.95 | 0.97 | 0.80 | 1.17 | 1.63 | 1.59 |
| 3.85 | 0.86 | 1.05 | 0.80 | 0.99 | 1.39 | 1.51 |
| 3.95 | 0.79 | 1.13 | 0.84 | 0.87 | 1.40 | 1.21 |
| 4.05 | 0.75 | 1.20 | 0.87 | 0.81 | 1.26 | 1.49 |
| 4.15 | 0.74 | 1.24 | 0.89 | 0.76 | 1.18 | 1.27 |
| 4.25 | 0.74 | 1.31 | 0.93 | 0.71 | 1.04 | 1.46 |
| 4.35 | 0.74 | 1.30 | 0.98 | 0.70 | 0.94 | 1.21 |
| 4.45 | 0.77 | 1.30 | 1.06 | 0.72 | 0.84 | 1.36 |
| 4.55 | 0.81 | 1.28 | 1.09 | 0.76 | 0.87 | 0.82 |
| 4.65 | 0.85 | 1.23 | 1.15 | 0.79 | 0.74 | 1.15 |
| 4.75 | 0.89 | 1.17 | 1.17 | 0.80 | 0.77 | 1.17 |
| 4.85 | 0.93 | 1.11 | 1.21 | 0.86 | 0.76 | 0.99 |
| 4.95 | 0.98 | 1.06 | 1.20 | 0.90 | 0.78 | 0.75 |
| 5.05 | 1.03 | 0.99 | 1.15 | 0.95 | 0.82 | 0.96 |
| 5.15 | 1.06 | 0.96 | 1.13 | 0.99 | 0.80 | 0.90 |
| 5.25 | 1.08 | 0.92 | 1.10 | 1.02 | 0.81 | 0.69 |
| 5.35 | 1.13 | 0.90 | 1.08 | 1.07 | 0.83 | 0.97 |
| 5.45 | 1.13 | 0.86 | 1.01 | 1.10 | 0.88 | 0.82 |
| 5.55 | 1.14 | 0.85 | 1.00 | 1.14 | 0.95 | 0.90 |
| 5.65 | 1.13 | 0.86 | 0.96 | 1.15 | 0.96 | 0.95 |
| 5.75 | 1.12 | 0.85 | 0.96 | 1.17 | 0.97 | 0.87 |
| 5.85 | 1.11 | 0.88 | 0.93 | 1.17 | 0.98 | 0.93 |
| 5.95 | 1.09 | 0.89 | 0.91 | 1.14 | 1.05 | 1.00 |

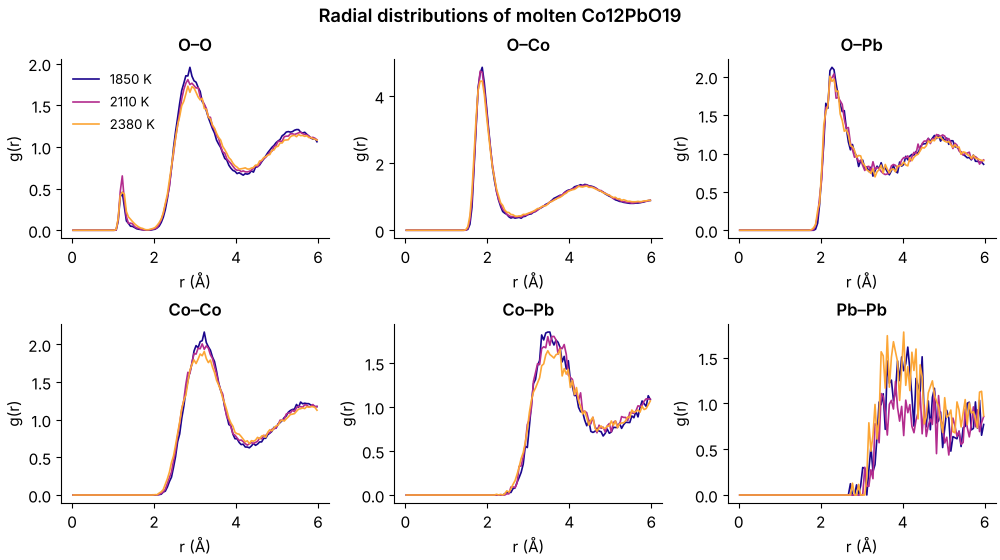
The radial distribution of each pair of elements in molten Co12PbO19, at 1850, 2110 and 2380 K.

The number of neighbours is the integral of 4πr²ρ g(r) out to the minimum after the first peak, on the finer steps. A peak under 0.8 doesn't count, and a pair is left out unless g(r), smoothed, then falls to under 1 and under 0.6 of the peak within the range gathered.

| T (K) | Pair | Peak (Å) | Height | Minimum (Å) | Of the second round the first | Of the first round the second |
| --- | --- | --- | --- | --- | --- | --- |
| 1850 | O–O | 2.88 | 2.0 | 4.20 | 13.00 | 13.00 |
| 2110 | O–O | 2.83 | 1.8 | 4.25 | 12.89 | 12.89 |
| 2380 | O–O | 2.83 | 1.7 | 4.30 | 12.83 | 12.83 |
| 1850 | O–Co | 1.88 | 4.9 | 2.70 | 2.90 | 4.59 |
| 2110 | O–Co | 1.83 | 4.7 | 2.75 | 2.86 | 4.54 |
| 2380 | O–Co | 1.88 | 4.4 | 2.75 | 2.79 | 4.42 |
| 1850 | O–Pb | 2.27 | 2.1 | 3.70 | 0.44 | 8.29 |
| 2110 | O–Pb | 2.33 | 2.0 | 3.60 | 0.39 | 7.37 |
| 2380 | O–Pb | 2.23 | 2.0 | 3.35 | 0.31 | 5.81 |
| 1850 | Co–Co | 3.23 | 2.2 | 4.30 | 9.43 | 9.43 |
| 2110 | Co–Co | 3.18 | 2.0 | 4.30 | 9.10 | 9.10 |
| 2380 | Co–Co | 3.23 | 1.9 | 4.35 | 8.90 | 8.90 |
| 1850 | Co–Pb | 3.53 | 1.9 | 4.85 | 1.02 | 12.24 |
| 2110 | Co–Pb | 3.62 | 1.8 | 4.80 | 0.99 | 11.88 |
| 2380 | Co–Pb | 3.48 | 1.6 | 4.75 | 0.88 | 10.53 |
| 1850 | Pb–Pb | 4.12 | 1.6 | 5.30 | 1.11 | 1.11 |
| 2110 | Pb–Pb | 3.83 | 1.2 | 5.15 | 0.79 | 0.79 |
| 2380 | Pb–Pb | 3.78 | 1.7 | 5.25 | 1.14 | 1.14 |

The same integral, out to about a covalent bond's length, shows bonds between elements that were given negative nominal charges, which those charges don't allow for. The crystal's are counted for as many atoms. All runs began from one melt, so any beyond the crystal's may have formed while that was made.

| T (K) | Pair | Within (Å) | Bonds in the box |
| --- | --- | --- | --- |
| crystal at rest | O–O | 1.70 | 0.0 |
| 1850 | O–O | 1.70 | 8.1 |
| 2110 | O–O | 1.70 | 10.3 |
| 2380 | O–O | 1.70 | 11.2 |

## Diffusion

The mean squared displacement of O, in Å²:

| Time (ps) | 1850 K | 2110 K | 2380 K |
| --- | --- | --- | --- |
| 0.1 | 0.64 | 0.78 | 0.96 |
| 0.2 | 1.11 | 1.41 | 1.82 |
| 0.3 | 1.50 | 1.97 | 2.60 |
| 0.4 | 1.86 | 2.49 | 3.34 |
| 0.7 | 2.81 | 3.95 | 5.49 |
| 1.2 | 4.29 | 6.29 | 9.01 |
| 1.9 | 6.32 | 9.44 | 13.91 |
| 3.1 | 9.67 | 14.63 | 22.13 |
| 5.0 | 14.94 | 22.56 | 35.02 |
| 7.5 | 21.85 | 32.97 | 52.31 |
| 10.0 | 28.37 | 43.11 | 69.76 |
| 12.5 | 35.01 | 53.75 | 86.93 |
| 15.0 | 41.67 | 64.06 | 103.28 |
| 17.5 | 48.15 | 74.30 | 120.41 |
| 20.0 | 54.88 | 85.50 | 136.68 |

The mean squared displacement of Co, in Å²:

| Time (ps) | 1850 K | 2110 K | 2380 K |
| --- | --- | --- | --- |
| 0.1 | 0.38 | 0.45 | 0.54 |
| 0.2 | 0.75 | 0.93 | 1.19 |
| 0.3 | 1.03 | 1.32 | 1.77 |
| 0.4 | 1.28 | 1.68 | 2.33 |
| 0.7 | 1.98 | 2.74 | 3.98 |
| 1.2 | 3.08 | 4.44 | 6.70 |
| 1.9 | 4.59 | 6.79 | 10.52 |
| 3.1 | 7.20 | 10.77 | 17.04 |
| 5.0 | 11.24 | 17.13 | 27.41 |
| 7.5 | 16.44 | 25.55 | 41.55 |
| 10.0 | 21.55 | 34.25 | 55.55 |
| 12.5 | 26.59 | 42.97 | 70.00 |
| 15.0 | 31.38 | 51.99 | 83.96 |
| 17.5 | 36.67 | 60.31 | 97.23 |
| 20.0 | 41.95 | 68.70 | 109.43 |

The mean squared displacement of Pb, in Å²:

| Time (ps) | 1850 K | 2110 K | 2380 K |
| --- | --- | --- | --- |
| 0.1 | 0.19 | 0.21 | 0.25 |
| 0.2 | 0.58 | 0.66 | 0.80 |
| 0.3 | 1.00 | 1.16 | 1.45 |
| 0.4 | 1.36 | 1.61 | 2.09 |
| 0.7 | 2.14 | 2.70 | 3.85 |
| 1.2 | 3.26 | 4.19 | 6.61 |
| 1.9 | 4.94 | 6.12 | 10.74 |
| 3.1 | 7.60 | 9.18 | 18.42 |
| 5.0 | 11.76 | 14.67 | 30.02 |
| 7.5 | 17.36 | 21.88 | 45.97 |
| 10.0 | 22.95 | 30.00 | 62.36 |
| 12.5 | 28.15 | 38.37 | 80.17 |
| 15.0 | 33.44 | 48.46 | 95.51 |
| 17.5 | 39.40 | 57.88 | 113.56 |
| 20.0 | 44.42 | 67.84 | 129.79 |

D is a sixth of the slope between a tenth and four tenths of the run, with an error from resampling the atoms. The table has it in 10⁻⁵ cm²/s, which is a tenth of an Å²/ps.

| Element | 1850 K | 2110 K | 2380 K |
| --- | --- | --- | --- |
| O | 4.42 ± 0.16 | 6.96 ± 0.29 | 11.30 ± 0.43 |
| Co | 3.39 ± 0.17 | 5.76 ± 0.29 | 9.19 ± 0.44 |
| Pb | 3.63 ± 0.58 | 5.95 ± 1.29 | 11.13 ± 1.82 |

No ionic conductivity is given for a run that isn't fluid, or in which 3% of the anions or more are bonded to one another.

## Viscosity

The viscosity is V/kT times the integral of a shear stress's correlation with itself. Five independent shear stresses were followed, each in two halves of the run, and the error is the standard error of those ten. The table has the integral in mPa s against its upper limit.

| Limit (ps) | 1850 K | 2110 K | 2380 K |
| --- | --- | --- | --- |
| 0.2 | 2.67 ± 0.13 | 2.16 ± 0.10 | 1.56 ± 0.07 |
| 0.4 | 3.33 ± 0.26 | 2.49 ± 0.19 | 1.73 ± 0.07 |
| 0.6 | 3.61 ± 0.38 | 2.56 ± 0.23 | 1.82 ± 0.12 |
| 0.8 | 3.89 ± 0.46 | 2.69 ± 0.26 | 1.84 ± 0.14 |
| 1.0 | 3.99 ± 0.52 | 2.67 ± 0.26 | 1.93 ± 0.13 |
| 1.2 | 3.96 ± 0.59 | 2.67 ± 0.26 | 1.98 ± 0.13 |
| 1.4 | 3.84 ± 0.63 | 2.68 ± 0.26 | 1.99 ± 0.14 |
| 1.6 | 3.81 ± 0.65 | 2.77 ± 0.28 | 2.08 ± 0.12 |
| 1.8 | 3.80 ± 0.62 | 2.81 ± 0.33 | 2.13 ± 0.13 |
| 2.0 | 3.74 ± 0.58 | 2.79 ± 0.35 | 2.28 ± 0.15 |
| 2.2 | 3.53 ± 0.56 | 2.87 ± 0.41 | 2.39 ± 0.20 |
| 2.4 | 3.54 ± 0.63 | 2.87 ± 0.51 | 2.24 ± 0.22 |
| 2.6 | 3.64 ± 0.66 | 2.83 ± 0.55 | 2.09 ± 0.27 |
| 2.8 | 3.70 ± 0.74 | 2.88 ± 0.62 | 2.15 ± 0.32 |
| 3.0 | 3.76 ± 0.76 | 2.93 ± 0.68 | 2.24 ± 0.39 |
| 3.2 | 3.95 ± 0.75 | 3.03 ± 0.68 | 2.28 ± 0.41 |
| 3.4 | 3.98 ± 0.74 | 3.21 ± 0.71 | 2.31 ± 0.43 |
| 3.6 | 3.84 ± 0.75 | 3.26 ± 0.82 | 2.34 ± 0.44 |
| 3.8 | 3.84 ± 0.74 | 3.38 ± 0.90 | 2.44 ± 0.46 |
| 4.0 | 4.06 ± 0.78 | 3.41 ± 0.95 | 2.33 ± 0.52 |

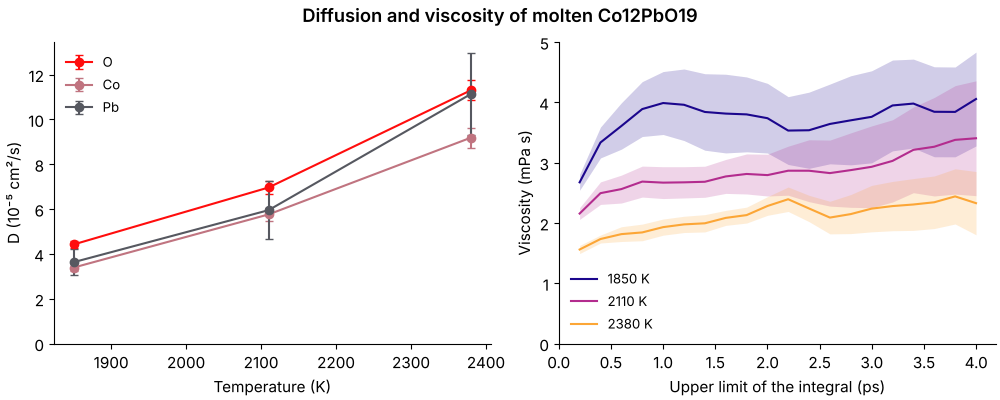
Each element's diffusion coefficient in molten Co12PbO19 against temperature (left), and the Green–Kubo integral of its shear stress with its standard error (right). Its noise grows with the limit, so a viscosity is read from the first stretch that rises by under 15%, if there is one, and leaves out any later drift.

Noise grows with the limit, so the value taken is the mean over the first stretch, from 0.6, 1, 1.4 or 2 ps to twice that, in which the integral rises by under 15%. Half that stretch's change is added to its error in quadrature. Failing such a stretch the last is used, and gives only a lower limit if the rise is larger than the error. At 1850 K it is 3.86 ± 0.52 mPa s, from 0.6 to 1.2 ps. At 2110 K it is 2.65 ± 0.26 mPa s, from 0.6 to 1.2 ps. At 2380 K it is 1.89 ± 0.15 mPa s, from 0.6 to 1.2 ps.
